# Field gradients at the nuclei: Sr3Sn2Mo7O28, polymorph F1

The nominal charges in Sr3Sn2Mo7O28 are Sr +2, Sn +4, Mo +6 and O -2.

A nucleus with a spin above 1/2 isn't spherical, so its energy depends on its direction in the gradient of the electric field at its site. That gradient is a traceless tensor, zero at a cubic site, and comes mostly from the atom's own p and d electrons close to the nucleus. It is therefore a sensitive mark of how a site is bonded. Its principal values are ordered so that |Vxx| ≤ |Vyy| ≤ |Vzz|, and it is described by Vzz and the asymmetry η = |Vxx − Vyy|/|Vzz|. The sign of Vzz means little where η is near 1.

VASP finds the tensor from the all-electron density that the PAW method rebuilds inside each atom. The structures are held as they were relaxed in r²SCAN+rVV10, and the dispersion term, which hardly touches the density, is left out here. Each run is made in r²SCAN and again in LAK, a meta-GGA of another design, and the difference is the error bar. Each functional has its own zero of total energy, so the two energies can't be compared. The bar shows how far a value hangs on the functional, and leaves out the error of the structure, vibrations and spin–orbit coupling. Like atoms' values are averaged. A gradient under 0.005×10²¹ V/m² is within the numerical noise, and gets no η or coupling.

The coupling C_Q = eQVzz/h sets the levels of H = h C_Q [3Iz² − I(I + 1) + η(Ix² − Iy²)]/(4I(2I − 1)), whose transitions in no magnetic field are the lines of quadrupole resonance. Nuclear constants, which are inputs: ¹⁷O, spin 5/2, Q = -25.6 mb; ⁸⁷Sr, spin 9/2, Q = 305 mb; ⁹⁵Mo, spin 5/2, Q = -22 mb; ¹¹⁹Sn's excited level, Q = -132 mb, Eγ = 23.87 keV.

Ordering of polymorph F1: F1-1, P1, 40 atoms, standing for orderings with 83% of the polymorph's weight at 300 K.

For reference, SrMoO4, MoO3 and SnO2 are relaxed in the same way and put through the same calculation. They made up the lowest mixture of competing phases at 0 K in the learned potential of the structure search. DFT may favour another mixture, so a sample that split could hold other phases, with other spectra.

## Sr3Sn2Mo7O28, polymorph F1, ordering F1-1

Within 0.02 Å its space group is P1, and its cell of 40 atoms has these vectors in Å, which fix x, y and z: a₁ = (7.4191, -0.0010, 0.0013); a₂ = (-1.3095, 7.3250, -0.0003); a₃ = (-0.0167, -3.5132, 9.4619). Each atom's number in VASP's tables for this cell (a supercell has its own), its site and its fractional coordinates are:

```
  1 O1    0.51393 0.93476 0.18980
  2 O2    0.55374 0.64607 0.38008
  3 O3    0.72506 0.02813 0.44358
  4 O4    0.70521 0.60732 0.15187
  5 O5    0.41635 0.23452 0.42445
  6 O6    0.31880 0.48461 0.65701
  7 O7    0.99440 0.03496 0.94756
  8 O8    0.14012 0.10636 0.58593
  9 O9    0.42009 0.54792 0.91876
 10 O10   0.68945 0.21465 0.98671
 11 O11   0.44423 0.90754 0.59068
 12 O12   0.24642 0.86194 0.35021
 13 O13   0.61231 0.32499 0.70778
 14 O14   0.49949 0.84577 0.83152
 15 O15   0.38070 0.23819 0.14767
 16 O16   0.10451 0.16010 0.32600
 17 O17   0.21051 0.55280 0.43173
 18 O18   0.01852 0.45031 0.13835
 19 O19   0.92185 0.74251 0.43449
 20 O20   0.79168 0.99621 0.70011
 21 O21   0.78287 0.68522 0.90168
 22 O22   0.67328 0.60635 0.60891
 23 O23   0.01715 0.33392 0.84094
 24 O24   0.15959 0.86206 0.09940
 25 O25   0.95777 0.38849 0.56676
 26 O26   0.75340 0.31116 0.29793
 27 O27   0.09909 0.83440 0.67736
 28 O28   0.31377 0.15987 0.84762
 29 Sr1   0.11415 0.66415 0.84444
 30 Sr2   0.34986 0.57437 0.16497
 31 Sr3   0.84356 0.94363 0.16162
 32 Mo1   0.20854 0.79999 0.50338
 33 Mo2   0.16993 0.30213 0.51780
 34 Mo3   0.57247 0.61602 0.80398
 35 Mo4   0.78583 0.40069 0.15016
 36 Mo5   0.32641 0.05579 0.21933
 37 Mo6   0.71599 0.81617 0.50098
 38 Mo7   0.06656 0.10345 0.80657
 39 Sn1   0.56309 0.10206 0.78650
 40 Sn2   0.68027 0.31499 0.50407
```

| Site | Atoms in the cell | Neighbours (within 1.2 times either atom's nearest, as they are or scaled by covalent radii, with no atom but hydrogen between; a cation among anions lists only those) |
| --- | --- | --- |
| O1 | 1 | 1 Mo at 1.76 Å; 2 Sr at 2.45–2.67 Å |
| O2 | 1 | 1 Mo at 1.72 Å; 1 Sr at 2.49 Å |
| O3 | 1 | 1 Mo at 1.85 Å; 1 Sn at 2.10 Å; 1 Sr at 2.87 Å |
| O4 | 1 | 1 Mo at 1.74 Å; 2 Sr at 2.50–2.61 Å |
| O5 | 1 | 1 Sn at 2.02 Å; 2 Mo at 2.07–2.12 Å; 1 O at 2.41 Å |
| O6 | 1 | 1 Mo at 1.79 Å; 1 Sr at 2.58 Å |
| O7 | 1 | 1 Mo at 1.72 Å; 2 Sr at 2.67–2.90 Å |
| O8 | 1 | 1 Mo at 1.79 Å |
| O9 | 1 | 1 Mo at 1.76 Å; 2 Sr at 2.49–2.76 Å |
| O10 | 1 | 1 Mo at 1.80 Å; 1 Sn at 2.05 Å |
| O11 | 1 | 1 Mo at 1.87 Å; 1 Sn at 2.09 Å |
| O12 | 1 | 1 Mo at 1.77 Å; 1 Sr at 2.55 Å |
| O13 | 1 | 2 Sn at 2.05–2.10 Å; 1 Mo at 2.12 Å |
| O14 | 1 | 1 Mo at 1.82 Å; 1 Sn at 2.08 Å |
| O15 | 1 | 1 Mo at 1.73 Å; 1 Sr at 2.50 Å |
| O16 | 1 | 2 Mo at 1.88–2.09 Å; 1 O at 2.41 Å; 1 Sr at 2.48 Å |
| O17 | 1 | 1 Mo at 1.73 Å; 1 Sr at 2.93 Å |
| O18 | 1 | 1 Mo at 1.71 Å; 1 Sr at 2.45 Å |
| O19 | 1 | 1 Mo at 1.77 Å |
| O20 | 1 | 2 Mo at 2.01–2.19 Å; 1 Sn at 2.06 Å |
| O21 | 1 | 1 Mo at 1.74 Å; 2 Sr at 2.55–2.65 Å |
| O22 | 1 | 1 Sn at 2.07 Å; 2 Mo at 2.09–2.17 Å |
| O23 | 1 | 1 Mo at 1.73 Å; 1 Sr at 2.42 Å |
| O24 | 1 | 1 Mo at 1.80 Å; 2 Sr at 2.48–2.55 Å |
| O25 | 1 | 1 Mo at 1.81 Å; 1 Sn at 2.07 Å |
| O26 | 1 | 1 Mo at 1.83 Å; 1 Sn at 2.14 Å; 1 Sr at 2.81 Å |
| O27 | 1 | 2 Mo at 1.89–2.04 Å; 1 Sr at 2.44 Å |
| O28 | 1 | 1 Mo at 1.82 Å; 1 Sn at 2.02 Å |
| Sr1 | 1 | 7 O at 2.42–2.90 Å |
| Sr2 | 1 | 8 O at 2.45–2.93 Å |
| Sr3 | 1 | 8 O at 2.45–2.87 Å |
| Mo1 | 1 | 4 O at 1.73–1.89 Å |
| Mo2 | 1 | 5 O at 1.79–2.12 Å |
| Mo3 | 1 | 5 O at 1.74–2.12 Å |
| Mo4 | 1 | 4 O at 1.71–1.83 Å |
| Mo5 | 1 | 5 O at 1.73–2.09 Å |
| Mo6 | 1 | 5 O at 1.72–2.17 Å |
| Mo7 | 1 | 5 O at 1.72–2.19 Å |
| Sn1 | 1 | 6 O at 2.02–2.09 Å |
| Sn2 | 1 | 6 O at 2.02–2.14 Å |

The main run is in r²SCAN, on a 3×4×3 mesh of k-points. Its settings, its last cycles and its gradients are:

```
ENCUT = 600
LASPH = True
EDIFF = 8e-06
ISMEAR = 0
SIGMA = 0.03
METAGGA = R2SCAN
LEFG = True

       N       E                     dE             d eps       ncg     rms          rms(c)
DAV:   7    -0.557577810972E+03   -0.45208E-04   -0.60227E-04 14880   0.153E-01    0.707E-02
DAV:   8    -0.557577792975E+03    0.17997E-04   -0.88652E-05 10824   0.801E-02    0.542E-02
DAV:   9    -0.557577788255E+03    0.47200E-05   -0.11855E-05  6288   0.452E-02
   1 F= -.55757779E+03 E0= -.55757779E+03  d E =-.201785E-42

Electric field gradients (V/A^2)
---------------------------------------------------------------------
 ion       V_xx      V_yy      V_zz      V_xy      V_xz      V_yz
---------------------------------------------------------------------
   1      -3.279   -18.392    21.671     2.361   -12.228    14.625
   2     -33.892     5.462    28.430   -23.171     9.262     8.767
   3     -33.268    57.753   -24.485   -27.326   -24.127    -0.584
   4      -4.153     7.313    -3.160   -13.453     7.344    -2.029
   5      57.149   -56.033    -1.116     7.351    27.348    31.985
   6      -6.464   -26.657    33.120   -19.012    13.538    19.897
   7      -2.910    -4.531     7.441     8.721    12.382     4.812
   8     -12.967    21.354    -8.387    -8.479   -16.896   -11.485
   9     -10.460    -5.353    15.814   -22.257   -20.067     6.400
  10     -34.907   -24.166    59.073     6.620    44.787     9.266
  11      27.878   -33.369     5.491     3.345    21.749    34.597
  12       5.849   -19.672    13.823    27.124   -17.404   -14.212
  13     -82.566    56.002    26.564   -18.672   -37.265   -34.819
  14     -30.151    49.055   -18.904    -6.110    -6.963     6.554
  15      -3.286    -1.329     4.616     3.143    -2.305     4.389
  16       5.273    -8.839     3.566   -12.595     5.729    27.207
  17      21.725     9.581   -31.306    -8.670     8.194    -2.016
  18      12.045    -9.687    -2.359     5.183    -1.335     7.098
  19      29.373   -11.680   -17.693     1.841     4.523   -18.702
  20      61.630   -63.431     1.800    -7.289     4.756    43.314
  21      -2.876     3.532    -0.655    -4.863     0.548    11.708
  22     -61.587    53.720     7.868   -14.420   -50.091     4.547
  23       3.990    -3.304    -0.685    12.881     2.663    26.004
  24      -9.152    -8.908    18.059     0.094     5.273    21.318
  25      48.612   -33.782   -14.830    14.518    10.443    -4.298
  26     -49.572     0.417    49.156     0.637   -20.337   -35.243
  27     -20.943     2.491    18.453    -2.609   -13.890     0.802
  28      70.679   -48.958   -21.721     1.001    -7.395    13.036
  29      29.276   -22.345    -6.931    18.848    28.248    10.747
  30     -18.116     5.957    12.158   -13.084     1.209    -7.078
  31     -71.380    46.230    25.149   -48.190    22.349   -46.537
  32      88.952    50.344  -139.296   -49.294    71.708    72.340
  33       5.743   101.517  -107.260   -18.397   -76.696   -96.140
  34      -9.248     1.709     7.539    -1.162    47.455    44.144
  35      34.399   -18.678   -15.721    21.571   -34.688    72.106
  36     -34.711   -23.819    58.530    18.224   -15.322   -64.016
  37      63.540   -13.846   -49.694   -35.888   -77.807   -91.966
  38      11.866   -98.605    86.738    74.143    38.376   -30.115
  39     -29.983    -4.774    34.757    17.666    23.979    22.046
  40     -38.561    13.775    24.786     5.073   -32.758   -44.504
```

For an error bar it is repeated in LAK, on a 3×4×3 mesh of k-points. Its settings, its last cycles and its gradients are:

```
ENCUT = 600
LASPH = True
EDIFF = 8e-06
ISMEAR = 0
SIGMA = 0.03
METAGGA = LAK
LEFG = True

       N       E                     dE             d eps       ncg     rms          rms(c)
DAV:   9    -0.223835405744E+02    0.75774E-04   -0.50704E-04 13944   0.177E-01    0.469E-01
DAV:  10    -0.223835311411E+02    0.94334E-05   -0.78045E-05 10752   0.691E-02    0.344E-01
DAV:  11    -0.223835380335E+02   -0.68925E-05   -0.38726E-05  8048   0.541E-02
   1 F= -.22383538E+02 E0= -.22383538E+02  d E =-.257860E-35

Electric field gradients (V/A^2)
---------------------------------------------------------------------
 ion       V_xx      V_yy      V_zz      V_xy      V_xz      V_yz
---------------------------------------------------------------------
   1      -0.305   -19.747    20.051    -1.032   -14.479    14.845
   2     -35.077     5.259    29.819   -20.136    13.371    12.042
   3     -33.368    57.004   -23.637   -25.784   -23.274    -3.400
   4      -5.179    11.004    -5.824   -16.798     7.802    -2.193
   5      54.170   -52.806    -1.364     6.781    27.179    30.932
   6      -9.382   -25.925    35.308   -18.188    14.953    21.435
   7      -4.967    -5.961    10.928    10.118    10.787     0.731
   8     -13.335    23.762   -10.426    -7.273   -15.412   -13.874
   9     -10.384    -6.050    16.434   -19.508   -23.145     3.362
  10     -35.186   -22.790    57.976     6.829    43.680    10.567
  11      28.239   -31.773     3.533     3.948    23.154    32.789
  12       5.125   -22.426    17.302    28.204   -17.705   -15.878
  13     -78.497    52.951    25.546   -17.846   -35.075   -33.872
  14     -28.827    47.396   -18.568    -8.271    -7.949     9.230
  15      -6.274     1.954     4.320     4.046    -2.602     0.053
  16       3.247    -8.752     5.505   -11.912     7.802    27.667
  17      20.376    10.650   -31.027   -10.888     7.621     3.238
  18      16.393   -11.680    -4.712     6.888    -2.407     6.577
  19      29.441   -12.359   -17.082     0.278    -0.316   -18.259
  20      58.079   -60.674     2.595    -6.862     4.870    42.224
  21      -0.831     1.474    -0.643    -4.321     5.127    11.760
  22     -57.757    50.554     7.202   -13.624   -48.468     4.780
  23       2.539    -0.205    -2.334     8.965     1.398    28.918
  24     -10.492    -8.087    18.579     2.615     7.731    23.407
  25      48.152   -33.670   -14.483    12.696     7.063    -3.871
  26     -49.120     1.528    47.592     0.233   -19.005   -36.152
  27     -21.435     2.230    19.205    -1.668   -14.968    -0.797
  28      69.114   -48.448   -20.667     2.084    -3.861    12.696
  29      28.864   -21.667    -7.198    16.870    25.081    10.466
  30     -16.674     6.038    10.636   -12.117     0.958    -6.650
  31     -66.026    42.136    23.890   -43.757    18.827   -42.232
  32      79.628    57.900  -137.528   -49.050    70.791    72.963
  33       3.437   104.595  -108.032   -18.844   -72.226   -95.414
  34      -0.567    -0.907     1.474     1.843    50.390    39.264
  35      41.693   -18.413   -23.280    19.740   -33.197    71.767
  36     -34.088   -13.416    47.504    17.017   -11.888   -65.506
  37      70.470   -15.920   -54.550   -34.734   -73.679   -85.190
  38       8.598   -89.783    81.185    71.043    32.402   -38.249
  39     -29.966    -4.702    34.668    17.185    23.901    21.620
  40     -37.264    12.288    24.976     4.835   -32.404   -43.534
```

At Sr3, atom 31 of the table, the tensor's principal values are -10.25, -88.90 and 99.15 V/Å². As 1 V/Å² is 10²⁰ V/m², Vzz = 9.915×10²¹ V/m², and η = |-1.025 − (-8.890)|/9.915 = 0.79. Its coupling is C_Q = eQVzz/h = 0.02418 × (305) × (9.915) = 73.123 MHz. At Sn1 the Mössbauer line splits by (e|QVzz|/2)√(1 + η²/3) c/Eγ = (132×10⁻³¹ × 5.467×10²¹/2) × 1.043 × c/(23.87×10³) = 0.47 mm/s.

| Site | Atoms | Vzz (10²¹ V/m²) | η |
| --- | --- | --- | --- |
| O1 | 1 | +3.007 ± 0.121 | 0.66 ± 0.05 |
| O2 | 1 | -4.657 ± 0.060 | 0.35 ± 0.14 |
| O3 | 1 | +6.573 ± 0.180 | 0.75 ± 0.02 |
| O4 | 1 | +1.784 ± 0.501 | 0.72 ± 0.11 |
| O5 | 1 | -7.092 ± 0.279 | 1.00 ± 0.02 |
| O6 | 1 | -4.544 ± 0.058 | 0.78 ± 0.12 |
| O7 | 1 | +1.909 ± 0.142 | 0.48 ± 0.49 |
| O8 | 1 | -3.143 ± 0.008 | 0.62 ± 0.21 |
| O9 | 1 | +3.424 ± 0.005 | 0.93 ± 0.01 |
| O10 | 1 | +7.819 ± 0.141 | 0.36 ± 0.01 |
| O11 | 1 | -5.447 ± 0.214 | 0.75 ± 0.09 |
| O12 | 1 | +4.126 ± 0.243 | 0.80 ± 0.05 |
| O13 | 1 | -9.936 ± 0.500 | 0.60 ± 0.01 |
| O14 | 1 | +5.025 ± 0.048 | 0.34 ± <0.01 |
| O15 | 1 | -0.734 ± 0.105 | 0.90 ± 0.64 |
| O16 | 1 | -3.503 ± 0.038 | 0.48 ± 0.05 |
| O17 | 1 | -3.256 ± 0.013 | 0.68 ± 0.02 |
| O18 | 1 | -1.499 ± 0.304 | 0.76 ± 0.14 |
| O19 | 1 | -3.397 ± 0.084 | 0.75 ± 0.02 |
| O20 | 1 | -8.554 ± 0.325 | 0.45 ± 0.03 |
| O21 | 1 | +1.403 ± 2.867 | 0.70 ± 0.03 |
| O22 | 1 | -8.862 ± 0.428 | 0.33 ± <0.01 |
| O23 | 1 | -2.981 ± 0.123 | 0.94 ± 0.02 |
| O24 | 1 | +3.035 ± 0.328 | 0.40 ± 0.09 |
| O25 | 1 | +5.246 ± 0.176 | 0.44 ± <0.01 |
| O26 | 1 | +7.045 ± 0.064 | 0.55 ± 0.01 |
| O27 | 1 | -2.553 ± 0.094 | 0.80 ± 0.02 |
| O28 | 1 | +7.127 ± 0.197 | 0.52 ± 0.02 |
| Sr1 | 1 | +5.113 ± 0.373 | 0.13 ± 0.04 |
| Sr2 | 1 | -2.394 ± 0.192 | 0.58 ± 0.01 |
| Sr3 | 1 | +9.915 ± 0.929 | 0.79 ± 0.02 |
| Mo1 | 1 | -18.914 ± 0.160 | 0.32 ± 0.04 |
| Mo2 | 1 | -17.807 ± 0.268 | 0.57 ± 0.04 |
| Mo3 | 1 | +6.643 ± 0.126 | 0.94 ± 0.01 |
| Mo4 | 1 | -10.100 ± 0.149 | 0.20 ± 0.04 |
| Mo5 | 1 | +9.721 ± 0.501 | 0.27 ± 0.01 |
| Mo6 | 1 | -15.693 ± 0.578 | 0.33 ± 0.05 |
| Mo7 | 1 | -14.434 ± 0.638 | 0.43 ± 0.06 |
| Sn1 | 1 | +5.467 ± 0.052 | 0.51 ± <0.01 |
| Sn2 | 1 | +7.142 ± 0.144 | 0.56 ± <0.01 |

| Site | Nucleus | C_Q (MHz) | Lines with no applied or hyperfine field (MHz) |
| --- | --- | --- | --- |
| O1 | ¹⁷O | -1.86 ± 0.08 | 0.39, 0.52 |
| O2 | ¹⁷O | +2.88 ± 0.04 | 0.49, 0.85 |
| O3 | ¹⁷O | -4.07 ± 0.11 | 0.91, 1.12 |
| O4 | ¹⁷O | -1.10 ± 0.31 | 0.24, 0.31 |
| O5 | ¹⁷O | +4.39 ± 0.17 | 1.16, 1.16 |
| O6 | ¹⁷O | +2.81 ± 0.04 | 0.64, 0.77 |
| O7 | ¹⁷O | -1.18 ± 0.09 | 0.22, 0.34 |
| O8 | ¹⁷O | +1.95 ± <0.01 | 0.40, 0.55 |
| O9 | ¹⁷O | -2.12 ± <0.01 | 0.54, 0.57 |
| O10 | ¹⁷O | -4.84 ± 0.09 | 0.82, 1.42 |
| O11 | ¹⁷O | +3.37 ± 0.13 | 0.75, 0.93 |
| O12 | ¹⁷O | -2.55 ± 0.15 | 0.59, 0.70 |
| O13 | ¹⁷O | +6.15 ± 0.31 | 1.23, 1.74 |
| O14 | ¹⁷O | -3.11 ± 0.03 | 0.52, 0.91 |
| O15 | ¹⁷O | +0.455 ± 0.065 | 0.113, 0.122 |
| O16 | ¹⁷O | +2.17 ± 0.02 | 0.40, 0.62 |
| O17 | ¹⁷O | +2.02 ± 0.01 | 0.43, 0.56 |
| O18 | ¹⁷O | +0.928 ± 0.188 | 0.209, 0.255 |
| O19 | ¹⁷O | +2.10 ± 0.05 | 0.47, 0.58 |
| O20 | ¹⁷O | +5.30 ± 0.20 | 0.96, 1.53 |
| O21 | ¹⁷O | -0.868 ± 1.775 | 0.186, 0.241 |
| O22 | ¹⁷O | +5.49 ± 0.27 | 0.92, 1.61 |
| O23 | ¹⁷O | +1.85 ± 0.08 | 0.47, 0.49 |
| O24 | ¹⁷O | -1.88 ± 0.20 | 0.33, 0.55 |
| O25 | ¹⁷O | -3.25 ± 0.11 | 0.58, 0.94 |
| O26 | ¹⁷O | -4.36 ± 0.04 | 0.84, 1.24 |
| O27 | ¹⁷O | +1.58 ± 0.06 | 0.36, 0.43 |
| O28 | ¹⁷O | -4.41 ± 0.12 | 0.84, 1.26 |
| Sr1 | ⁸⁷Sr | +37.7 ± 2.8 | 1.8, 3.1, 4.7, 6.3 |
| Sr2 | ⁸⁷Sr | -17.66 ± 1.42 | 1.83, 1.41, 2.06, 2.86 |
| Sr3 | ⁸⁷Sr | +73.1 ± 6.8 | 9.5, 6.5, 8.0, 11.5 |
| Mo1 | ⁹⁵Mo | +10.06 ± 0.09 | 1.67, 2.96 |
| Mo2 | ⁹⁵Mo | +9.47 ± 0.14 | 1.86, 2.69 |
| Mo3 | ⁹⁵Mo | -3.53 ± 0.07 | 0.90, 0.94 |
| Mo4 | ⁹⁵Mo | +5.37 ± 0.08 | 0.84, 1.60 |
| Mo5 | ⁹⁵Mo | -5.17 ± 0.27 | 0.84, 1.53 |
| Mo6 | ⁹⁵Mo | +8.35 ± 0.31 | 1.39, 2.45 |
| Mo7 | ⁹⁵Mo | +7.68 ± 0.34 | 1.36, 2.23 |

| Site | Nucleus | Quadrupole splitting (mm/s) |
| --- | --- | --- |
| Sn1 | ¹¹⁹Sn | 0.47 ± <0.01 |
| Sn2 | ¹¹⁹Sn | 0.62 ± 0.01 |

## SrMoO4, a competing phase

Within 0.02 Å its space group is I41/a, and its cell of 12 atoms has these vectors in Å, which fix x, y and z: a₁ = (-5.3874, 0.0000, 0.0000); a₂ = (0.0000, 5.3874, 0.0000); a₃ = (2.6937, -2.6937, -5.9488). Each atom's number in VASP's tables for this cell (a supercell has its own), its site and its fractional coordinates are:

```
  1 O1    0.09592 0.97252 0.66443
  2 O1    0.18149 0.55809 0.83557
  3 O1    0.30809 0.90408 0.33557
  4 O1    0.02748 0.43149 0.33557
  5 O1    0.72252 0.81851 0.16443
  6 O1    0.65408 0.27748 0.83557
  7 O1    0.56851 0.69190 0.66443
  8 O1    0.44190 0.34592 0.16443
  9 Sr1   0.00000 0.00000 0.00000
 10 Sr1   0.75000 0.25000 0.50000
 11 Mo1   0.50000 0.50000 0.00000
 12 Mo1   0.25000 0.75000 0.50000
```

| Site | Atoms in the cell | Neighbours (within 1.2 times either atom's nearest, as they are or scaled by covalent radii, with no atom but hydrogen between; a cation among anions lists only those) |
| --- | --- | --- |
| O1 | 8 | 1 Mo at 1.77 Å; 2 Sr at 2.56–2.59 Å |
| Sr1 | 2 | 8 O at 2.56–2.59 Å |
| Mo1 | 2 | 4 O at 1.77 Å |

The main run is in r²SCAN, on a 5×5×4 mesh of k-points. Its settings, its last cycles and its gradients are:

```
ENCUT = 600
LASPH = True
EDIFF = 2.4e-06
ISMEAR = 0
SIGMA = 0.03
METAGGA = R2SCAN
LEFG = True

       N       E                     dE             d eps       ncg     rms          rms(c)
DAV:   6    -0.174876982421E+03   -0.86656E-05   -0.23216E-04  7724   0.155E-01    0.145E-01
DAV:   7    -0.174876986588E+03   -0.41670E-05   -0.54791E-05  6660   0.586E-02    0.191E-02
DAV:   8    -0.174876985701E+03    0.88629E-06   -0.26383E-06  3772   0.179E-02
   1 F= -.17487699E+03 E0= -.17487699E+03  d E =-.967642E-32

Electric field gradients (V/A^2)
---------------------------------------------------------------------
 ion       V_xx      V_yy      V_zz      V_xy      V_xz      V_yz
---------------------------------------------------------------------
   1       9.297    -9.505     0.208    14.445   -11.618    -7.487
   2       9.297    -9.506     0.209    14.445    11.589     7.517
   3      -9.505     9.296     0.209   -14.451    -7.516    11.618
   4      -9.506     9.299     0.208   -14.451     7.486   -11.588
   5      -9.506     9.299     0.208   -14.451     7.486   -11.588
   6       9.297    -9.505     0.208    14.445   -11.618    -7.487
   7       9.297    -9.506     0.209    14.445    11.589     7.517
   8      -9.505     9.296     0.209   -14.451    -7.516    11.618
   9      16.237    16.236   -32.473    -0.000    -0.002     0.000
  10      16.237    16.236   -32.473    -0.000    -0.002     0.000
  11     -25.240   -25.240    50.481    -0.000     0.000     0.000
  12     -25.240   -25.240    50.481    -0.000     0.000     0.000
```

For an error bar it is repeated in LAK, on a 5×5×4 mesh of k-points. Its settings, its last cycles and its gradients are:

```
ENCUT = 600
LASPH = True
EDIFF = 2.4e-06
ISMEAR = 0
SIGMA = 0.03
METAGGA = LAK
LEFG = True

       N       E                     dE             d eps       ncg     rms          rms(c)
DAV:   8    -0.124610853578E+02    0.51511E-05   -0.53601E-05  6444   0.585E-02    0.672E-01
DAV:   9    -0.124611367187E+02   -0.51361E-04   -0.11896E-04  6700   0.817E-02    0.146E-01
DAV:  10    -0.124611368891E+02   -0.17048E-06   -0.41570E-06  4100   0.241E-02
   1 F= -.12461137E+02 E0= -.12461137E+02  d E =-.156077E-25

Electric field gradients (V/A^2)
---------------------------------------------------------------------
 ion       V_xx      V_yy      V_zz      V_xy      V_xz      V_yz
---------------------------------------------------------------------
   1      11.044   -10.770    -0.273    16.578   -14.286    -9.586
   2      11.043   -10.770    -0.273    16.578    14.263     9.611
   3     -10.770    11.042    -0.273   -16.582    -9.609    14.286
   4     -10.771    11.045    -0.274   -16.582     9.585   -14.262
   5     -10.771    11.045    -0.274   -16.582     9.585   -14.262
   6      11.044   -10.770    -0.273    16.578   -14.286    -9.586
   7      11.043   -10.770    -0.273    16.578    14.263     9.611
   8     -10.770    11.042    -0.273   -16.582    -9.609    14.286
   9      14.716    14.716   -29.432     0.000    -0.001    -0.001
  10      14.716    14.716   -29.432     0.000    -0.001    -0.001
  11     -23.777   -23.777    47.555    -0.000    -0.001     0.001
  12     -23.777   -23.777    47.555    -0.000    -0.001     0.001
```

At Sr1, atom 9 of the table, the tensor's principal values are 16.24, 16.24 and -32.47 V/Å². As 1 V/Å² is 10²⁰ V/m², Vzz = -3.247×10²¹ V/m², and η = |1.624 − (1.624)|/3.247 = 0.00. Its coupling is C_Q = eQVzz/h = 0.02418 × (305) × (-3.247) = -23.948 MHz.

| Site | Atoms | Vzz (10²¹ V/m²) | η |
| --- | --- | --- | --- |
| O1 | 8 | +2.484 ± 0.491 | 0.40 ± 0.06 |
| Sr1 | 2 | -3.247 ± 0.304 | 0.00 ± <0.01 |
| Mo1 | 2 | +5.048 ± 0.293 | 0.00 ± <0.01 |

| Site | Nucleus | C_Q (MHz) | Lines with no applied or hyperfine field (MHz) |
| --- | --- | --- | --- |
| O1 | ¹⁷O | -1.54 ± 0.30 | 0.27, 0.45 |
| Sr1 | ⁸⁷Sr | -23.95 ± 2.24 | 1.00, 2.00, 2.99, 3.99 |
| Mo1 | ⁹⁵Mo | -2.69 ± 0.16 | 0.40, 0.81 |

## MoO3, a competing phase

Within 0.02 Å its space group is P21/c, and its cell of 16 atoms has these vectors in Å, which fix x, y and z: a₁ = (0.0000, -5.0075, 0.0000); a₂ = (-5.2425, 0.0000, 0.0266); a₃ = (0.3426, 0.0000, -7.6900). Each atom's number in VASP's tables for this cell (a supercell has its own), its site and its fractional coordinates are:

```
  1 O1    0.55173 0.55511 0.80048
  2 O2    0.64714 0.25381 0.50661
  3 O1    0.44827 0.44489 0.19952
  4 O3    0.54177 0.95624 0.20047
  5 O2    0.85286 0.25381 0.00661
  6 O3    0.45823 0.04376 0.79953
  7 O1    0.94827 0.55511 0.30048
  8 O3    0.04177 0.04376 0.29953
  9 O3    0.95823 0.95624 0.70047
 10 O1    0.05173 0.44489 0.69952
 11 O2    0.35286 0.74619 0.49339
 12 O2    0.14714 0.74619 0.99339
 13 Mo1   0.26778 0.74081 0.20259
 14 Mo1   0.76778 0.25919 0.29741
 15 Mo1   0.73222 0.25919 0.79741
 16 Mo1   0.23222 0.74081 0.70259
```

| Site | Atoms in the cell | Neighbours (within 1.2 times either atom's nearest, as they are or scaled by covalent radii, with no atom but hydrogen between; a cation among anions lists only those) |
| --- | --- | --- |
| O1 | 4 | 2 Mo at 1.79–2.04 Å |
| O2 | 4 | 1 Mo at 1.72 Å |
| O3 | 4 | 2 Mo at 1.78–2.06 Å |
| Mo1 | 4 | 5 O at 1.72–2.06 Å |

The main run is in r²SCAN, on a 5×5×3 mesh of k-points. Its settings, its last cycles and its gradients are:

```
ENCUT = 600
LASPH = True
EDIFF = 3.2e-06
ISMEAR = 0
SIGMA = 0.03
METAGGA = R2SCAN
LEFG = True

       N       E                     dE             d eps       ncg     rms          rms(c)
DAV:   6    -0.212932498150E+03   -0.93017E-04   -0.37470E-04  6152   0.146E-01    0.336E-02
DAV:   7    -0.212932491096E+03    0.70538E-05   -0.52553E-05  5024   0.719E-02    0.275E-02
DAV:   8    -0.212932491489E+03   -0.39293E-06   -0.44503E-06  2976   0.200E-02
   1 F= -.21293249E+03 E0= -.21293249E+03  d E =-.237664E-11

Electric field gradients (V/A^2)
---------------------------------------------------------------------
 ion       V_xx      V_yy      V_zz      V_xy      V_xz      V_yz
---------------------------------------------------------------------
   1       2.598    18.337   -20.935   -34.288    -0.996    -6.392
   2     -14.811    -2.870    17.681     6.052     2.042    10.336
   3       2.598    18.337   -20.935   -34.288    -0.996    -6.392
   4      10.263    14.986   -25.249    22.369     6.665   -11.918
   5     -14.811    -2.870    17.681    -6.052     2.042   -10.336
   6      10.263    14.986   -25.249    22.369     6.665   -11.918
   7       2.598    18.337   -20.935    34.288    -0.996     6.392
   8      10.263    14.986   -25.249   -22.369     6.665    11.918
   9      10.263    14.986   -25.249   -22.369     6.665    11.918
  10       2.598    18.337   -20.935    34.288    -0.996     6.392
  11     -14.811    -2.870    17.681     6.052     2.042    10.336
  12     -14.811    -2.870    17.681    -6.052     2.042   -10.336
  13     -62.089   -30.123    92.212   -19.507    13.293   -11.779
  14     -62.089   -30.123    92.212    19.507    13.293    11.779
  15     -62.089   -30.123    92.212   -19.507    13.293   -11.779
  16     -62.089   -30.123    92.212    19.507    13.293    11.779
```

For an error bar it is repeated in LAK, on a 5×5×3 mesh of k-points. Its settings, its last cycles and its gradients are:

```
ENCUT = 600
LASPH = True
EDIFF = 3.2e-06
ISMEAR = 0
SIGMA = 0.03
METAGGA = LAK
LEFG = True

       N       E                     dE             d eps       ncg     rms          rms(c)
DAV:   6    -0.321093388183E+02    0.41736E-04   -0.19188E-03  5968   0.326E-01    0.784E-02
DAV:   7    -0.321093273721E+02    0.11446E-04   -0.17163E-04  5656   0.101E-01    0.268E-02
DAV:   8    -0.321093282074E+02   -0.83537E-06   -0.20686E-05  4512   0.269E-02
   1 F= -.32109328E+02 E0= -.32109328E+02  d E =-.165694E-60

Electric field gradients (V/A^2)
---------------------------------------------------------------------
 ion       V_xx      V_yy      V_zz      V_xy      V_xz      V_yz
---------------------------------------------------------------------
   1       4.815    16.619   -21.434   -34.801     0.589    -7.648
   2     -15.971    -3.695    19.666     6.207     1.662     6.711
   3       4.815    16.619   -21.434   -34.801     0.589    -7.648
   4       8.878    16.572   -25.450    23.224     4.925   -13.585
   5     -15.971    -3.695    19.666    -6.207     1.662    -6.711
   6       8.878    16.572   -25.450    23.224     4.925   -13.585
   7       4.815    16.619   -21.434    34.801     0.589     7.648
   8       8.878    16.572   -25.450   -23.224     4.925    13.585
   9       8.878    16.572   -25.450   -23.224     4.925    13.585
  10       4.815    16.619   -21.434    34.801     0.589     7.648
  11     -15.971    -3.695    19.666     6.207     1.662     6.711
  12     -15.971    -3.695    19.666    -6.207     1.662    -6.711
  13     -62.079   -33.132    95.211   -18.645    11.432    -2.235
  14     -62.079   -33.132    95.211    18.645    11.432     2.235
  15     -62.079   -33.132    95.211   -18.645    11.432    -2.235
  16     -62.079   -33.132    95.211    18.645    11.432     2.235
```

At Mo1, atom 13 of the table, the tensor's principal values are -23.18, -71.63 and 94.81 V/Å². As 1 V/Å² is 10²⁰ V/m², Vzz = 9.481×10²¹ V/m², and η = |-2.318 − (-7.163)|/9.481 = 0.51. Its coupling is C_Q = eQVzz/h = 0.02418 × (-22) × (9.481) = -5.044 MHz.

| Site | Atoms | Vzz (10²¹ V/m²) | η |
| --- | --- | --- | --- |
| O1 | 4 | +4.594 ± 0.065 | 0.22 ± 0.02 |
| O2 | 4 | +2.247 ± 0.073 | 0.56 ± 0.15 |
| O3 | 4 | +3.546 ± 0.168 | 0.85 ± 0.06 |
| Mo1 | 4 | +9.481 ± 0.133 | 0.51 ± 0.02 |

| Site | Nucleus | C_Q (MHz) | Lines with no applied or hyperfine field (MHz) |
| --- | --- | --- | --- |
| O1 | ¹⁷O | -2.84 ± 0.04 | 0.45, 0.84 |
| O2 | ¹⁷O | -1.39 ± 0.05 | 0.27, 0.40 |
| O3 | ¹⁷O | -2.19 ± 0.10 | 0.53, 0.59 |
| Mo1 | ⁹⁵Mo | -5.04 ± 0.07 | 0.95, 1.45 |

## SnO2, a competing phase

Within 0.02 Å its space group is P42/mnm, and its cell of 6 atoms has these vectors in Å, which fix x, y and z: a₁ = (0.0000, 0.0000, 3.2006); a₂ = (4.7473, 0.0000, 0.0000); a₃ = (0.0000, 4.7473, 0.0000). Each atom's number in VASP's tables for this cell (a supercell has its own), its site and its fractional coordinates are:

```
  1 O1    0.50000 0.69419 0.30580
  2 O1    0.50000 0.30580 0.69419
  3 O1    0.00000 0.80580 0.80580
  4 O1    0.00000 0.19419 0.19419
  5 Sn1   0.50000 0.00000 0.00000
  6 Sn1   0.00000 0.50000 0.50000
```

| Site | Atoms in the cell | Neighbours (within 1.2 times either atom's nearest, as they are or scaled by covalent radii, with no atom but hydrogen between; a cation among anions lists only those) |
| --- | --- | --- |
| O1 | 4 | 3 Sn at 2.05–2.06 Å |
| Sn1 | 2 | 6 O at 2.05–2.06 Å |

The main run is in r²SCAN, on a 7×5×5 mesh of k-points. Its settings, its last cycles and its gradients are:

```
ENCUT = 600
LASPH = True
EDIFF = 1.2e-06
ISMEAR = 0
SIGMA = 0.03
METAGGA = R2SCAN
LEFG = True

       N       E                     dE             d eps       ncg     rms          rms(c)
DAV:   6    -0.847758388321E+02    0.88926E-05   -0.53377E-05  3696   0.196E-01    0.377E-02
DAV:   7    -0.847758341635E+02    0.46687E-05   -0.26345E-06  2184   0.126E-01    0.105E-02
DAV:   8    -0.847758346695E+02   -0.50602E-06   -0.71086E-06  2152   0.479E-02
   1 F= -.84775835E+02 E0= -.84775835E+02  d E =-.117306E-11

Electric field gradients (V/A^2)
---------------------------------------------------------------------
 ion       V_xx      V_yy      V_zz      V_xy      V_xz      V_yz
---------------------------------------------------------------------
   1     -23.587   -23.587    47.174   -82.704     0.000     0.000
   2     -23.587   -23.587    47.174   -82.704     0.000     0.000
   3     -23.587   -23.587    47.174    82.704     0.000    -0.000
   4     -23.587   -23.587    47.174    82.704    -0.000     0.000
   5      22.220    22.220   -44.440    29.619     0.000     0.000
   6      22.220    22.220   -44.440   -29.619     0.000     0.000
```

For an error bar it is repeated in LAK, on a 7×5×5 mesh of k-points. Its settings, its last cycles and its gradients are:

```
ENCUT = 600
LASPH = True
EDIFF = 1.2e-06
ISMEAR = 0
SIGMA = 0.03
METAGGA = LAK
LEFG = True

       N       E                     dE             d eps       ncg     rms          rms(c)
DAV:   9     0.255835216486E+02    0.15903E-04   -0.12724E-06  1816   0.884E-02    0.335E-03
DAV:  10     0.255835181494E+02   -0.34992E-05   -0.30112E-06  1816   0.271E-02    0.260E-03
DAV:  11     0.255835182826E+02    0.13322E-06   -0.42368E-07  1416   0.153E-02
   1 F= 0.25583518E+02 E0= 0.25583518E+02  d E =-.410287E-18

Electric field gradients (V/A^2)
---------------------------------------------------------------------
 ion       V_xx      V_yy      V_zz      V_xy      V_xz      V_yz
---------------------------------------------------------------------
   1     -22.722   -22.722    45.443   -78.558     0.000     0.000
   2     -22.722   -22.722    45.443   -78.558     0.000     0.000
   3     -22.722   -22.722    45.443    78.558    -0.000     0.000
   4     -22.722   -22.722    45.443    78.558    -0.000    -0.000
   5      20.907    20.907   -41.813    27.997    -0.000    -0.000
   6      20.907    20.907   -41.813   -27.997     0.000    -0.000
```

At O1, atom 1 of the table, the tensor's principal values are 47.17, 59.12 and -106.29 V/Å². As 1 V/Å² is 10²⁰ V/m², Vzz = -10.629×10²¹ V/m², and η = |4.717 − (5.912)|/10.629 = 0.11. Its coupling is C_Q = eQVzz/h = 0.02418 × (-25.6) × (-10.629) = 6.579 MHz. At Sn1 the Mössbauer line splits by (e|QVzz|/2)√(1 + η²/3) c/Eγ = (132×10⁻³¹ × 5.184×10²¹/2) × 1.082 × c/(23.87×10³) = 0.46 mm/s.

| Site | Atoms | Vzz (10²¹ V/m²) | η |
| --- | --- | --- | --- |
| O1 | 4 | -10.629 ± 0.501 | 0.11 ± 0.01 |
| Sn1 | 2 | +5.184 ± 0.293 | 0.71 ± <0.01 |

| Site | Nucleus | C_Q (MHz) | Lines with no applied or hyperfine field (MHz) |
| --- | --- | --- | --- |
| O1 | ¹⁷O | +6.58 ± 0.31 | 1.00, 1.97 |

| Site | Nucleus | Quadrupole splitting (mm/s) |
| --- | --- | --- |
| Sn1 | ¹¹⁹Sn | 0.46 ± 0.03 |

## Mössbauer parameters from our DFT code

A Mössbauer spectrum senses three things at a nucleus. The electrons' density there moves the centre of the lines, which is the isomer shift. An electric field gradient splits them through the nucleus's quadrupole moment, and a magnetic field splits them through its magnetic moment.

The VASP runs don't give the electrons' total density at a nucleus, so a second plane-wave program, our DFT code, was given the same cell and atomic positions for F1-1 and SnO2. It was set to use r²SCAN and HSE06, a cutoff of 500 eV, Gaussian smearing and no spin–orbit coupling, with the atoms held still. Its PAW datasets are its own defaults, not VASP's. It was given no Hubbard U.

Our DFT code returns values at every nucleus. Those at Sn, which this study treats as a Mössbauer element, are listed below, rounded and with the atoms numbered as in VASP's tables. The column 'density' is the electrons' density at the nucleus in e/Å³. The last six columns are the Cartesian components of the electric field gradient in 10²¹ V/m².

```
F1-1, r²SCAN, 3×3×2 k-points, smearing of 0.03 eV
warnings on these values: gradients_without_spin_orbit
atom site       density       xx       yy       zz       xy       xz       yz
  39 Sn1    1235435.152   -3.284   -0.713    3.997    1.963    2.489    2.726
  40 Sn2    1235441.911   -4.068    1.558    2.510    0.601   -3.524   -4.833

F1-1, HSE06, 3×3×2 k-points, smearing of 0.03 eV
warnings on these values: gradients_without_spin_orbit
atom site       density       xx       yy       zz       xy       xz       yz
  39 Sn1    1234323.124   -3.478   -0.799    4.277    2.175    2.809    2.933
  40 Sn2    1234328.995   -4.238    1.740    2.498    0.670   -3.649   -5.359
```

```
SnO2, r²SCAN, 6×4×4 k-points, smearing of 0.03 eV
warnings on these values: gradients_without_spin_orbit
atom site       density       xx       yy       zz       xy       xz       yz
   5 Sn1    1235435.655    2.227    2.227   -4.454    3.496    0.000    0.000
   6 Sn1    1235435.655    2.227    2.227   -4.454   -3.496    0.000    0.000

SnO2, HSE06, 6×4×4 k-points, smearing of 0.03 eV
warnings on these values: gradients_without_spin_orbit
atom site       density       xx       yy       zz       xy       xz       yz
   5 Sn1    1234324.278    2.564    2.564   -5.127    3.724    0.000    0.000
   6 Sn1    1234324.278    2.564    2.564   -5.127   -3.724    0.000    0.000
```

The warning gradients_without_spin_orbit means that spin–orbit coupling, which was left out, can change the field gradients at and near heavy atoms.

Where a site has several atoms, its value is their mean. Where r²SCAN gives a and HSE06 gives b, the result is (a + b)/2 ± |a − b|/2. That ± shows how much the choice of functional matters. It leaves out any error that both runs share, such as from the structure or from the atoms' vibrations.

The isomer shift between two sites of one isotope is δ = α Δρ, where Δρ is the difference between the electrons' densities at their nuclei. The factor α depends on how the nucleus's size changes when it is excited, and can have either sign. These runs don't give α, so no shift is stated in mm/s, and whether a spectrometer would resolve two sites is left open. The ratios between one element's differences in density are still those between its differences in isomer shift. A measured line also moves with the atoms' vibrations (the second-order Doppler shift), which isn't included.

Nearly all of the density at a nucleus comes from the innermost shells, which bonding hardly changes, and its total depends on the functional. So a difference is only taken within one functional, from a calculated site that serves as the element's zero. The zero for Sn is Sn1 of SnO2. There r²SCAN's total minus HSE06's is 1235435.655 − 1234324.278 = +1111.377 e/Å³.

| Phase | Site | Atoms | r²SCAN | HSE06 | Density difference Δρ (e/Å³) |
| --- | --- | --- | --- | --- | --- |
| F1-1 | Sn1 | 1 | 1235435.152 − 1235435.655 = -0.503 | 1234323.124 − 1234324.278 = -1.154 | -0.83 ± 0.33 |
| F1-1 | Sn2 | 1 | 1235441.911 − 1235435.655 = +6.256 | 1234328.995 − 1234324.278 = +4.717 | +5.49 ± 0.77 |
| SnO2 | Sn1 | 2 | 1235435.655 − 1235435.655 = +0.000 | 1234324.278 − 1234324.278 = +0.000 | 0 (by definition) |

Between F1-1 and a competing phase, the two sites of Sn in the table that an isomer shift would separate least are Sn1 of F1-1 and Sn1 of SnO2. Their difference is 1235435.152 − 1235435.655 = -0.503 e/Å³ in r²SCAN and 1234323.124 − 1234324.278 = -1.154 e/Å³ in HSE06, or -0.83 ± 0.33 e/Å³.

The field gradient sets the quadrupole splitting, and our DFT code's is a second program's value to set beside VASP's. Each atom's tensor above is diagonalised by itself, and the site's eigenvalues are named so that |Vzz| ≥ |Vyy| ≥ |Vxx|. The asymmetry is η = (Vxx − Vyy)/Vzz. The eigenvalues are in 10²¹ V/m².

| Phase | Site | Functional | Vxx | Vyy | Vzz | η |
| --- | --- | --- | --- | --- | --- | --- |
| F1-1 | Sn1 | r²SCAN | -1.765 | -4.482 | +6.247 | (-1.765 − (-4.482))/6.247 = 0.435 |
| F1-1 | Sn1 | HSE06 | -1.930 | -4.861 | +6.791 | (-1.930 − (-4.861))/6.791 = 0.432 |
| F1-1 | Sn2 | r²SCAN | -1.733 | -5.954 | +7.687 | (-1.733 − (-5.954))/7.687 = 0.549 |
| F1-1 | Sn2 | HSE06 | -2.023 | -6.271 | +8.294 | (-2.023 − (-6.271))/8.294 = 0.512 |
| SnO2 | Sn1 | r²SCAN | -1.269 | -4.454 | +5.723 | (-1.269 − (-4.454))/5.723 = 0.557 |
| SnO2 | Sn1 | HSE06 | -1.160 | -5.127 | +6.288 | (-1.160 − (-5.127))/6.288 = 0.631 |

Taken together, the runs give these gradients.

| Phase | Site | Atoms | Vzz (10²¹ V/m²) | η |
| --- | --- | --- | --- | --- |
| F1-1 | Sn1 | 1 | +6.52 ± 0.27 | 0.43 ± <0.01 |
| F1-1 | Sn2 | 1 | +7.99 ± 0.30 | 0.53 ± 0.02 |
| SnO2 | Sn1 | 2 | +6.01 ± 0.28 | 0.59 ± 0.04 |

The DFT code runs printed above had no spin, so they give no magnetic field at a nucleus.

## Pictures

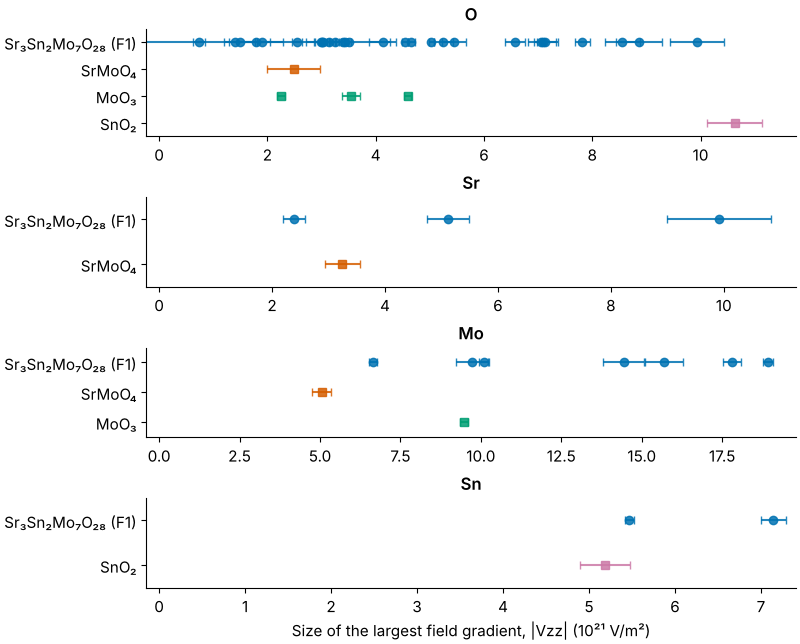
The size of the largest principal field gradient, |Vzz|, at each site of Sr3Sn2Mo7O28 (F1), as circles, and of its competing phases, as squares, in VASP's r²SCAN. A bar is the change to LAK. Each element has its own scale.

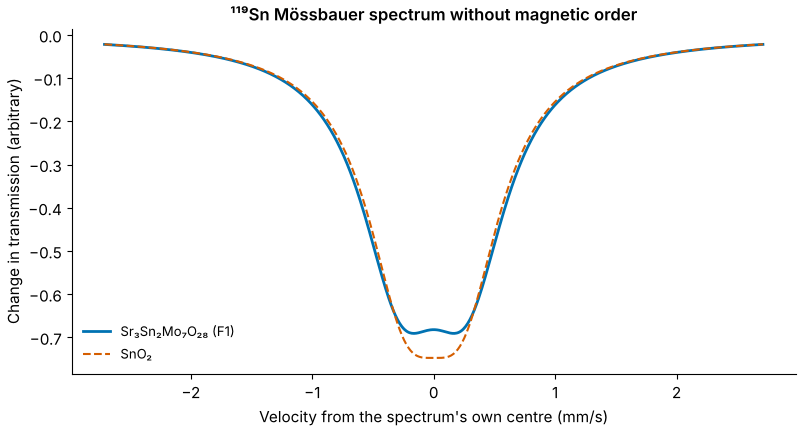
The ¹¹⁹Sn Mössbauer spectrum of a powder with no static magnetic field, from VASP's gradients in r²SCAN. Lines are drawn 0.8 mm/s wide. Isomer shifts aren't drawn, so every site is centred on zero.

Each is the whole time from the start to the converged result. Like runs can differ several times over from one machine to another.

```
Our DFT code, r²SCAN, densities at the nuclei, Sr3Sn2Mo7O28 (F1-1), 40 atoms, 500 eV, 3×3×2 k-points: 0.80 min on 16 virtual CPU cores (Intel(R) Xeon(R) Processor @ 2.50GHz)
Our DFT code, HSE06, densities at the nuclei, Sr3Sn2Mo7O28 (F1-1), 40 atoms, 500 eV, 3×3×2 k-points: 5.2 min on 16 virtual CPU cores (Intel(R) Xeon(R) Processor)
Our DFT code, r²SCAN, densities at the nuclei, SnO2, 6 atoms, 500 eV, 6×4×4 k-points: 0.05 min on 16 virtual CPU cores (Intel(R) Xeon(R) Processor @ 2.50GHz)
Our DFT code, HSE06, densities at the nuclei, SnO2, 6 atoms, 500 eV, 6×4×4 k-points: 0.25 min on 16 virtual CPU cores (Intel(R) Xeon(R) Processor @ 2.50GHz)
```

## Warnings and later runs

These are from the report's output for this calculation, and apply here too.

Warning: VASP freezes the atoms' inner shells, so their response is missing from its field gradients, and from their ±. In tests with a second program, our DFT code, freezing them usually left the gradients too small at Sn, often by more than such a ±. Any quadrupole coupling, splitting or resonance there would share that error.

Further known sources of error: the PAW files or their frozen cores.
